# The vibrations of K2Ca2Ge3F18

The nominal charges in K2Ca2Ge3F18 are K +1, Ca +2, Ge +4 and F -1. These are the harmonic vibrations of its low states, in a learned interatomic potential.

## S1, at 0.0 meV/atom

Harmonic phonons, in a supercell of 100 atoms: the mean frequency is 9.19 THz and the highest 20.62 THz.
This small supercell only interpolates most wave vectors, so imaginary modes in it are weak evidence of instability. They came out at q = (0, 0.5, 0.5), 1.22i THz (its cell is too large to follow); q = (0.5, 0, 0.5), 0.45i THz (its cell is too large to follow).
On the mesh, 0.3% of the modes came out below 0.3i THz. Imaginary modes count as real in what follows.
The zero-point energy is 57.1 meV/atom. The vibrational free energy is 19.8 meV/atom at 300 K and -220.7 at 900 K, with entropies of 2.92 and 5.93 k per atom.

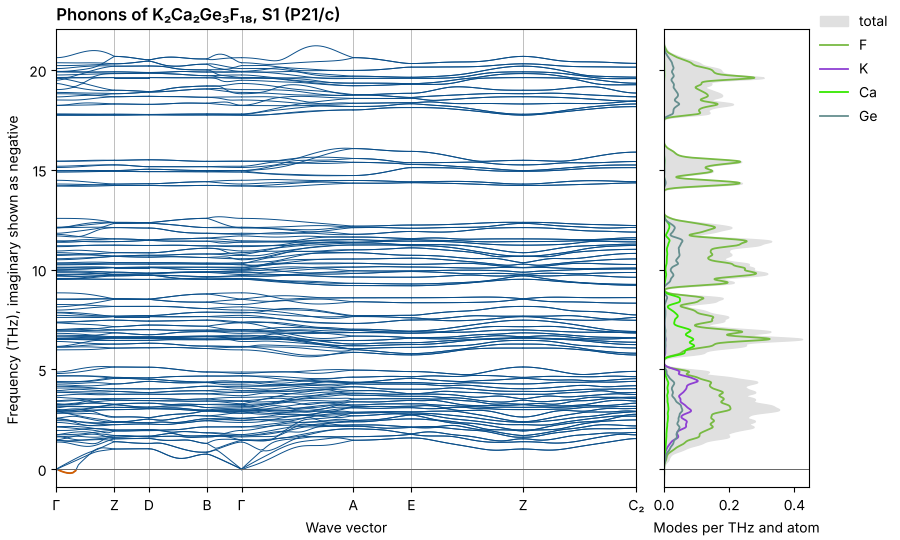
The phonon dispersion of S1, the lowest state, and its density of states by element, from finite displacements in a supercell of 800 atoms in the learned potential, with no splitting of longitudinal and transverse optical modes at Γ. A branch dips to 0.21i THz, but only where it is interpolated: at the wave vectors that the supercell holds, none is imaginary. The search's smaller supercell had given 1.22i THz at q = (0, 0.5, 0.5), which this one doesn't bear out. The top tenth of the frequency range, which ends near 21.2 THz, is 83% F and 17% Ge by kinetic energy, and the lowest 15% of the modes are 55% F, 22% K and 19% Ge.

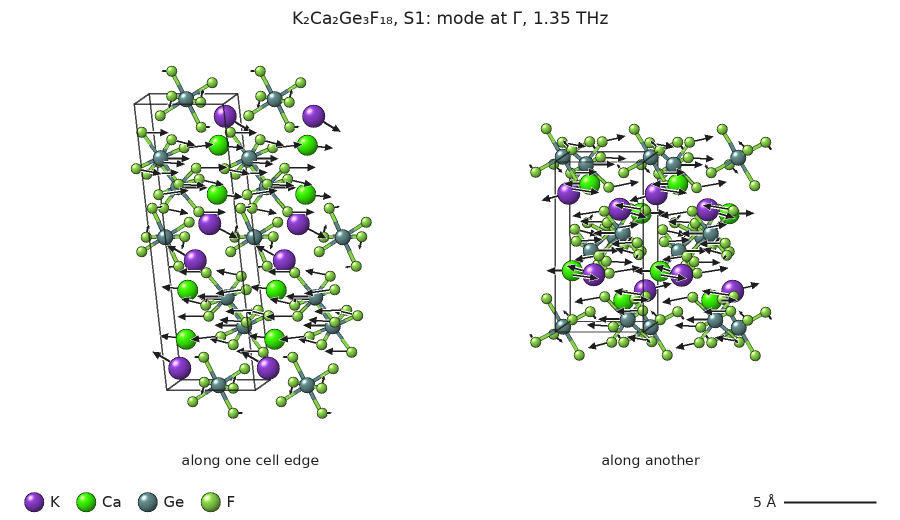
The lowest optical mode at Γ, in S1: 1.35 THz (45 cm⁻¹). By kinetic energy it is 50% F, 28% Ge and 14% K. The arrows give the atoms' displacements, much enlarged and seen along two edges of the cell. Those under 15% of the largest are left out.

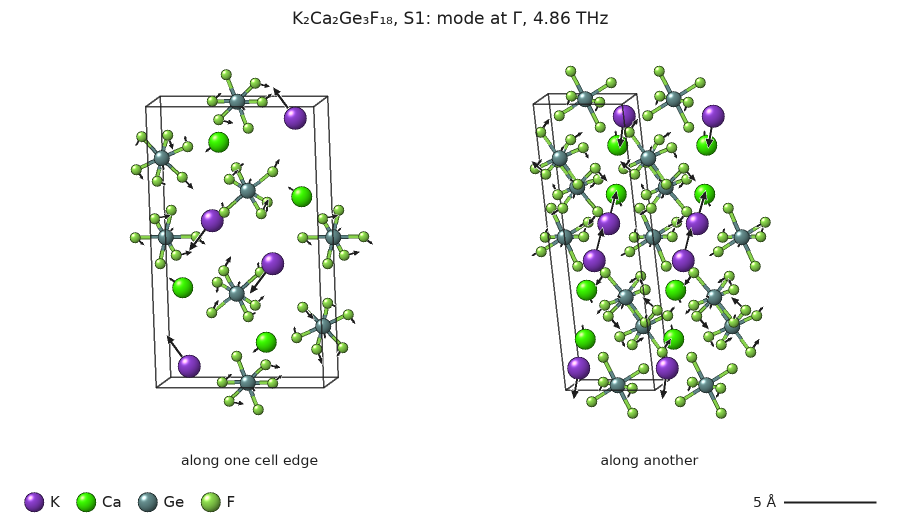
The mode at Γ in which K carries most of the motion, in S1: 4.86 THz (162 cm⁻¹). By kinetic energy it is 57% K and 32% F. The arrows give the atoms' displacements, much enlarged and seen along two edges of the cell. Those under 15% of the largest are left out.

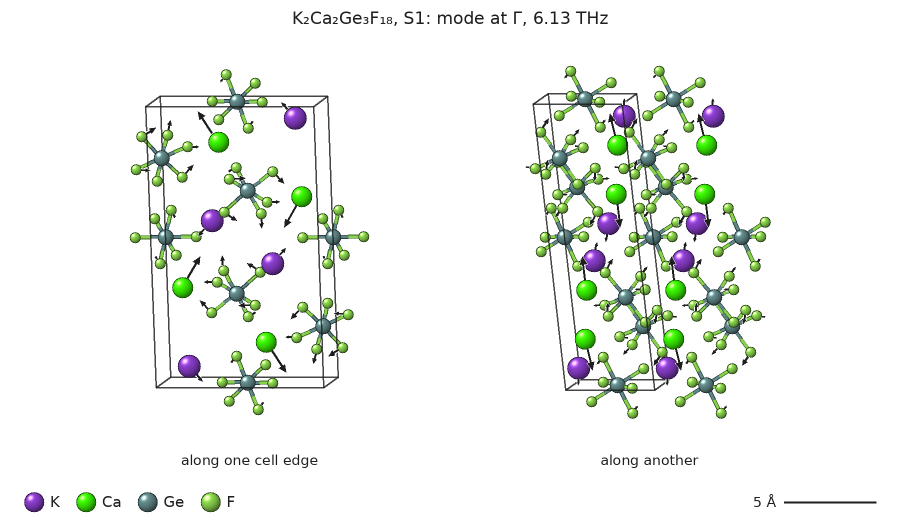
The mode at Γ in which Ca carries most of the motion, in S1: 6.13 THz (204 cm⁻¹). By kinetic energy it is 63% Ca and 29% F. The arrows give the atoms' displacements, much enlarged and seen along two edges of the cell. Those under 15% of the largest are left out.

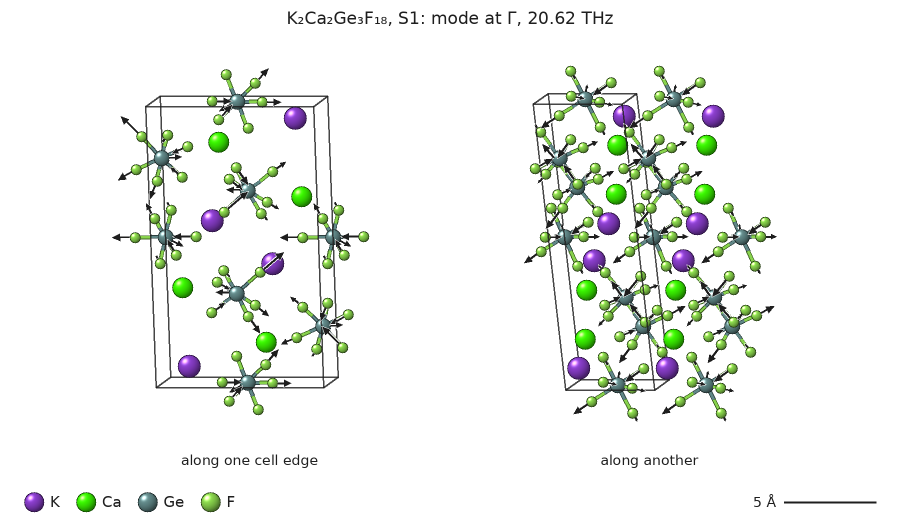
The highest mode at Γ, in S1: 20.62 THz (688 cm⁻¹). By kinetic energy it is 71% F and 29% Ge. The arrows give the atoms' displacements, much enlarged and seen along two edges of the cell. Those under 15% of the largest are left out.

## S3, at +10.1 meV/atom

Harmonic phonons, in a supercell of 100 atoms: the mean frequency is 9.19 THz and the highest 20.80 THz.
This small supercell only interpolates most wave vectors, so imaginary modes in it are weak evidence of instability. They came out at q = (0.5, 0, 0.5), 0.76i THz (its cell is too large to follow); q = (0.5, 0, 0), 0.34i THz (its cell is too large to follow).
The zero-point energy is 57.0 meV/atom. The vibrational free energy is 19.7 meV/atom at 300 K and -220.9 at 900 K, with entropies of 2.92 and 5.93 k per atom.

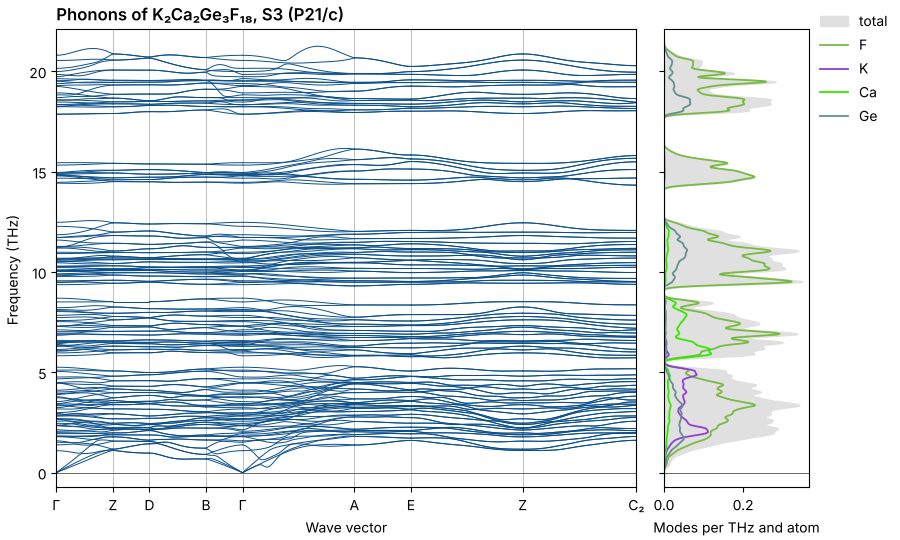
The phonon dispersion of S3, at +10.1 meV/atom, and its density of states by element, from finite displacements in a supercell of 800 atoms in the learned potential, with no splitting of longitudinal and transverse optical modes at Γ. No branch is imaginary. The search's smaller supercell had given 0.76i THz at q = (0.5, 0, 0.5), which this one doesn't bear out. The top tenth of the frequency range, which ends near 21.3 THz, is 85% F by kinetic energy, and the lowest 15% of the modes are 53% F, 24% K and 19% Ge.

## S11, at +12.1 meV/atom

Harmonic phonons, in a supercell of 100 atoms: the mean frequency is 9.15 THz and the highest 20.70 THz.
This small supercell only interpolates most wave vectors, so imaginary modes in it are weak evidence of instability. They came out at q = (0, 0.5, 0), 0.74i THz (its cell is too large to follow); q = (0.5, 0, 0), 0.37i THz (its cell is too large to follow); q = (0, 0.5, 0.5), 0.31i THz (its cell is too large to follow).
On the mesh, 0.7% of the modes came out below 0.3i THz. Imaginary modes count as real in what follows.
The zero-point energy is 56.8 meV/atom. The vibrational free energy is 18.1 meV/atom at 300 K and -225.8 at 900 K, with entropies of 2.98 and 5.99 k per atom.

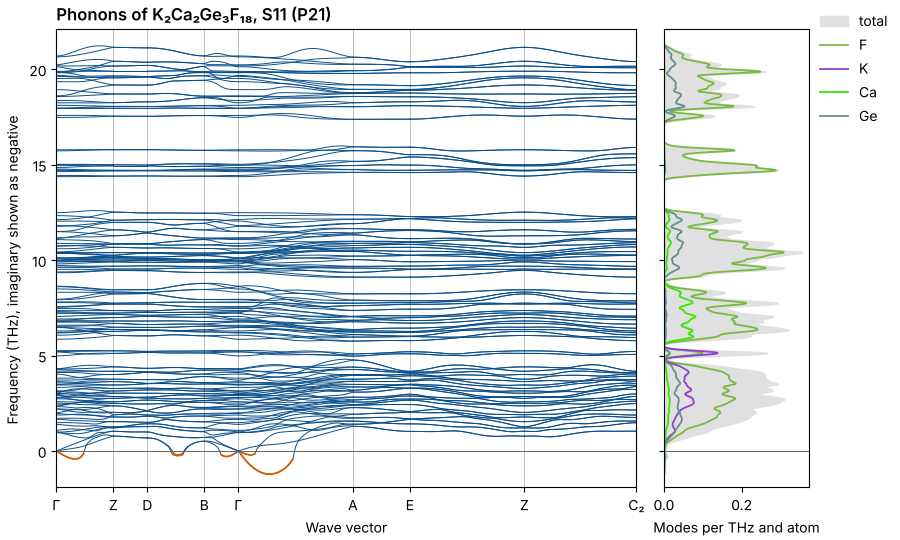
The phonon dispersion of S11, at +12.1 meV/atom, and its density of states by element, from finite displacements in a supercell of 800 atoms in the learned potential, with no splitting of longitudinal and transverse optical modes at Γ. A branch dips to 1.22i THz, but only where it is interpolated: at the wave vectors that the supercell holds, none is imaginary. The search's smaller supercell had given 0.74i THz at q = (0, 0.5, 0), which this one doesn't bear out. The top tenth of the frequency range, which ends near 21.2 THz, is 83% F and 16% Ge by kinetic energy, and the lowest 15% of the modes are 57% F, 20% K and 18% Ge.
